# Inelastic neutron scattering: Ba2Ge3Br16, polymorph S1

The nominal charges in Ba2Ge3Br16 are Ba +2, Ge +4 and Br -1.

The phonons here are calculated in the learned interatomic potential that was used for the structure search.

A neutron that creates a phonon loses that phonon's energy, so the scattering at each momentum transfer Q maps the spectrum. For one mode of angular frequency ω and eigenvector e, the strength is |Σ b·exp(−Q·U·Q/2)·(Q·e)/√m|²·(n + 1)·ħ/(2ω). Σ runs over the primitive cell's N atoms, b is the natural element's coherent scattering length in pymatgen's table, U the atom's mean square displacement, m its mass and n the mode's occupation. The dynamical matrix is taken at Q with the atoms' positions in its phases, so e already holds the phase factor through which the atoms interfere. S(Q, E) is the sum of the strengths in an energy bin, averaged over the directions of Q, and divided by N and by the bin's width. Modes under 0.1 THz are left out.

## Polymorph S1

The phonons are the learned potential's, from a supercell of 1176 atoms. In each of 40 shells of Q, 0.25 1/Å thick, 100 vectors were drawn at random. The table gives S(Q, E) in thousandths of fm² per meV and atom, averaged over ranges of Q in 1/Å. Empty rows are skipped. Below the optical modes the scattering comes from few of the vectors, and is the least sure. Warming fills the low modes, but its thermal factor also weakens every one-phonon line, so the warm spectrum can lie under the cold one at high energies.

| Energy (meV) | 20 K, Q 0 to 2 | 20 K, Q 2 to 4 | 20 K, Q 4 to 6 | 20 K, Q 6 to 8 | 20 K, Q 8 to 10 | 300 K, Q 2 to 10 |
| --- | --- | --- | --- | --- | --- | --- |
| 0.0 to 1.1 | 2.9 | 74.9 | 146.4 | 194.0 | 455.0 | 464.0 |
| 1.1 to 2.3 | 20.6 | 227.4 | 549.8 | 860.6 | 1235.5 | 1127.0 |
| 2.3 to 3.4 | 43.9 | 344.7 | 780.0 | 1274.2 | 1897.0 | 1247.3 |
| 3.4 to 4.5 | 43.3 | 319.4 | 745.5 | 1265.5 | 1830.1 | 954.3 |
| 4.5 to 5.6 | 18.2 | 150.6 | 366.3 | 621.4 | 918.1 | 437.9 |
| 5.6 to 6.8 | 8.3 | 67.8 | 165.1 | 280.7 | 415.4 | 211.0 |
| 6.8 to 7.9 | 2.1 | 17.7 | 50.0 | 84.8 | 134.2 | 95.3 |
| 7.9 to 9.0 | 2.6 | 19.4 | 49.3 | 90.6 | 127.9 | 85.9 |
| 9.0 to 10.2 | 10.3 | 65.7 | 163.6 | 287.1 | 406.7 | 155.7 |
| 10.2 to 11.3 | 10.0 | 67.9 | 164.6 | 291.2 | 393.4 | 131.3 |
| 11.3 to 12.4 | 2.6 | 17.4 | 41.6 | 79.1 | 115.6 | 53.5 |
| 12.4 to 13.6 | 2.5 | 17.7 | 44.3 | 72.8 | 108.7 | 51.2 |
| 13.6 to 14.7 | 7.8 | 112.7 | 245.3 | 445.7 | 653.4 | 152.7 |
| 14.7 to 15.8 | 2.5 | 22.0 | 54.7 | 95.9 | 145.7 | 48.5 |
| 15.8 to 16.9 | 2.0 | 11.5 | 28.4 | 53.7 | 75.7 | 33.3 |
| 16.9 to 18.1 | 1.5 | 7.6 | 19.7 | 35.6 | 52.1 | 21.4 |
| 18.1 to 19.2 | 0.9 | 3.9 | 11.1 | 20.2 | 30.3 | 11.9 |
| 28.2 to 29.4 | 2.7 | 14.7 | 37.8 | 71.0 | 94.1 | 12.3 |
| 39.5 to 40.7 | 2.7 | 11.1 | 35.6 | 62.4 | 86.1 | 12.1 |
| 40.7 to 41.8 | 3.7 | 14.0 | 43.0 | 75.2 | 98.5 | 12.9 |
| 41.8 to 42.9 | 2.9 | 10.4 | 35.0 | 60.4 | 77.8 | 11.1 |
| 42.9 to 44.0 | 0.7 | 2.5 | 8.4 | 14.2 | 18.7 | 2.9 |

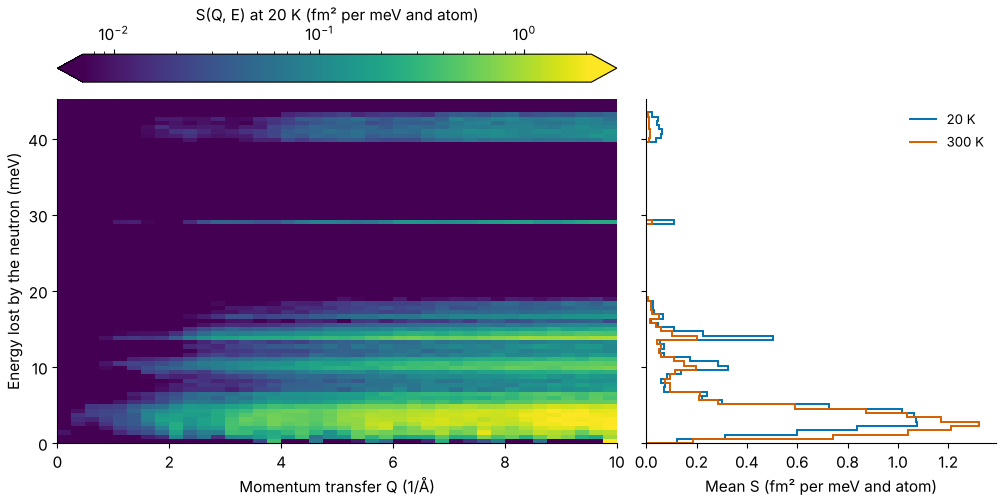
The coherent one-phonon scattering by a powder of S1 at 20 K (left, on a logarithmic scale), and its mean over Q from 2 to 10 1/Å at two temperatures (right). The speckle comes from sampling 100 vectors in each shell of Q.

These are the peaks of the mean spectrum at 20 K. A peak is a bin, 0.56 meV wide, that stands over three combined standard errors above the dip between it and any higher one. The search starts after the first bin that lies wholly above 0.1 THz, and at most the ten highest are listed.

| Energy (meV) | THz | S (fm² per meV and atom) | Standard error of S over ten batches of directions |
| --- | --- | --- | --- |
| 2.5 | 0.61 | 1.0775 | ±0.0198 |
| 6.5 | 1.57 | 0.2427 | ±0.0038 |
| 9.9 | 2.39 | 0.3253 | ±0.0064 |
| 12.7 | 3.07 | 0.0687 | ±0.0015 |
| 13.8 | 3.35 | 0.5044 | ±0.0073 |
| 16.7 | 4.03 | 0.0659 | ±0.0010 |
| 29.1 | 7.03 | 0.1088 | ±0.0021 |
| 40.9 | 9.90 | 0.0639 | ±0.0010 |

## Limits

As a test, six supercells were drawn from the harmonic phonons' own distribution of displacements, with zero-point motion. This is the rms force that the harmonic constants miss in them, as a share of the whole, at the first of 100, 300 and 600 K where it passes 40%. The test's supercell is smaller than the phonons', and has harmonic constants of its own. A large share need not shift an element's mean frequency much.

| T (K) | All atoms of S1 | Ge | Br | Ba |
| --- | --- | --- | --- | --- |
| 300 | 39% | 29% | 44% | 36% |
| 600 | 54% | 39% | 60% | 52% |

The bars cover the sampling alone. Incoherent scattering, absorption, scattering by several phonons and the modes' widths are left out, as is which Q and E an instrument can reach. In S1 54% of the rms force at 600 K isn't harmonic, so its values at that temperature and above are rough. For Br in S1 44% of the rms force isn't harmonic at 300 K, so that element's motion is rough from there. No separate long-range electric term is added to the phonons, so the splitting of longitudinal from transverse optical modes is missing at Γ and rough near it.
